# Polymorphs under pressure: Ti2Si3Se9O, polymorph F1

DFT here is VASP in r²SCAN+rVV10.

The nominal charges in Ti2Si3Se9O are Ti +4, Si +4, Se -2 and O -2.

## The polymorphs of Ti2Si3Se9O under pressure

Pressure favours the denser polymorph, since its free energy rises at a rate equal to its volume. All are counted from F1, which has the lowest free energy at 300 K among those calculated in DFT, though it need not have the lowest static energy. To first order, one that lies ΔF above it and differs in volume by ΔV overtakes it at P = −ΔF/ΔV, where one GPa times one Å³ is 6.2415 meV. The static energy ΔE gives a second estimate, without vibrations or the orderings' entropy.

No new runs are needed for this. A static energy is that of the polymorph's lowest state, as it was relaxed for the ranking in r²SCAN+rVV10 without a U and with spins started parallel in those that keep moments, with no spin–orbit coupling, and a volume is the mean over its states by their shares at 300 K. The free energies are those of the polymorphs' ranking, which adds the learned potential's harmonic vibrations and the orderings' entropy to DFT's energies. A relaxation settles a volume only roughly, so a ΔV within a chosen 0.5%, here 0.12 Å³/atom, is taken to leave the crossing unresolved.

| polymorph | volume (Å³/atom) | ΔV (Å³/atom) | ΔF at 300 K (meV/atom) | static ΔE (meV/atom) | crossing at 300 K (GPa) | static crossing (GPa) |
| --- | --- | --- | --- | --- | --- | --- |
| F1 | 23.927 | 0.000 | 0.00 | 0.00 | — | — |
| F2 | 24.022 | +0.095 | +3.62 | +3.74 | unresolved | unresolved |
| S4 | 24.024 | +0.097 | +3.95 | +4.32 | unresolved | unresolved |
| S2 | 23.979 | +0.052 | +4.36 | +4.72 | unresolved | unresolved |
| F2-5 | 24.124 | +0.197 | +5.58 | +5.71 | none | none |
| S13 | 24.150 | +0.223 | +6.10 | +7.17 | none | none |
| F3 | 24.143 | +0.216 | +6.41 | +6.13 | none | none |
| S7 | 23.950 | +0.023 | +6.55 | +5.53 | unresolved | unresolved |
| S20 | 24.166 | +0.239 | +6.89 | +7.79 | none | none |
| S11 | 24.022 | +0.095 | +7.60 | +7.89 | unresolved | unresolved |
| S107 | 25.769 | +1.842 | +11.92 | +14.62 | none | none |
| S679 | 25.711 | +1.784 | +32.47 | +33.11 | none | none |

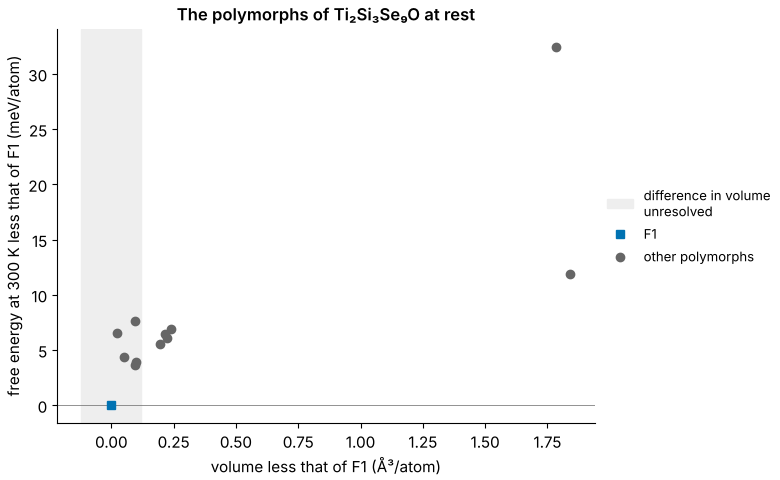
Each polymorph's free energy at 300 K against its static volume, both counted from those of F1. Pressure favours the points to the left.

First order neglects that two polymorphs may compress differently, so it holds only at a pressure that is small beside the bulk modulus. That of F1 is 20.6 GPa, and the order is followed to a fifth of it, 4.1 GPa. No polymorph that is more than 0.5% denser overtakes F1 at 300 K up to 4.1 GPa.

### How far to trust it

The thermal terms are the learned potential's and harmonic, which is poor for a polymorph with soft modes, and nothing here measures their error. The volumes are static ones at rest, so thermal expansion is left out. Only polymorphs that were calculated in DFT are compared, so a denser one that is high at rest would be missed, and so would decomposition into other compounds. The first-order comparison has no U, whose effect on that order wasn't calculated.
